# Valence photoemission: CaNi5Sn3, polymorph S1 (part 2 of 2)

Calculated with VASP (r²SCAN).

CaNi5Sn3 is treated as an alloy, with no charges.

## CaNi4Sn2, a competing phase

The peaks at 1.5 keV are below. A peak's place in LAK is the energy that has the same share of the electrons above it.

| Phase | Binding energy (eV) | In LAK (eV) | Height (b/eV per atom) | Made of |
| --- | --- | --- | --- | --- |
| CaNi4Sn2 | 0.9 ± <0.1 | 0.9 | 1420 | Ni d 94% |
| CaNi4Sn2 | 2.2 ± <0.1 | 2.2 | 1480 | Ni d 89% |
| CaNi4Sn2 | 8.1 ± 0.1 | 8.2 | 167 | Sn s 75% |
| CaNi4Sn2 | 21.8 ± 0.1 | 21.9 | 15800 | Sn d 100% |
| CaNi4Sn2 | 22.8 ± 0.3 | 23.1 | 1390 | Ca p 98% |

## Ni3Sn2, a competing phase

In r²SCAN, on a 7×6×5 mesh, the Fermi level is at 8.0776 eV. The settings and the last cycles are below, and then, as a sample of VASP's projections, those of the highest filled band at the first k-point. The atoms are 12 Ni, 8 Sn, in that order.

```
ENCUT = 500
ISMEAR = 0
SIGMA = 0.1
METAGGA = R2SCAN
LORBIT = 1
RWIGS = 1.24 1.39

       N       E                     dE             d eps       ncg     rms          rms(c)
DAV:  11    -0.356520024716E+03   -0.52931E-04   -0.13309E-04 16872   0.255E-01    0.155E-02
DAV:  12    -0.356520025882E+03   -0.11655E-05   -0.29975E-05 10912   0.175E-01
   1 F= -.35652003E+03 E0= -.35648912E+03  d E =-.618125E-01

band   164 # energy    7.96633670 # occ.  1.88455170
ion      s     py     pz     px    dxy    dyz    dz2    dxz  x2-y2  fy3x2   fxyz   fyz2    fz3   fxz2   fzx2    fx3    tot
    1  0.000  0.006  0.000  0.000  0.039  0.021  0.000  0.000  0.000  0.000  0.000  0.000  0.000  0.000  0.000  0.000  0.066
    2  0.000  0.006  0.000  0.000  0.039  0.021  0.000  0.000  0.000  0.000  0.000  0.000  0.000  0.000  0.000  0.000  0.066
    3  0.000  0.000  0.003  0.000  0.002  0.004  0.002  0.000  0.050  0.000  0.000  0.000  0.000  0.000  0.000  0.000  0.062
    4  0.000  0.000  0.003  0.000  0.002  0.004  0.002  0.000  0.050  0.000  0.000  0.000  0.000  0.000  0.000  0.000  0.062
    5  0.000  0.000  0.003  0.000  0.002  0.004  0.002  0.000  0.050  0.000  0.000  0.000  0.000  0.000  0.000  0.000  0.062
    6  0.000  0.000  0.003  0.000  0.002  0.004  0.002  0.000  0.050  0.000  0.000  0.000  0.000  0.000  0.000  0.000  0.062
    7  0.000  0.000  0.003  0.000  0.002  0.004  0.002  0.000  0.050  0.000  0.000  0.000  0.000  0.000  0.000  0.000  0.062
    8  0.000  0.000  0.003  0.000  0.002  0.004  0.002  0.000  0.050  0.000  0.000  0.000  0.000  0.000  0.000  0.000  0.062
    9  0.000  0.000  0.003  0.000  0.002  0.004  0.002  0.000  0.050  0.000  0.000  0.000  0.000  0.000  0.000  0.000  0.062
   10  0.000  0.006  0.000  0.000  0.039  0.021  0.000  0.000  0.000  0.000  0.000  0.000  0.000  0.000  0.000  0.000  0.066
   11  0.000  0.000  0.003  0.000  0.002  0.004  0.002  0.000  0.050  0.000  0.000  0.000  0.000  0.000  0.000  0.000  0.062
   12  0.000  0.006  0.000  0.000  0.039  0.021  0.000  0.000  0.000  0.000  0.000  0.000  0.000  0.000  0.000  0.000  0.066
   13  0.000  0.005  0.000  0.000  0.001  0.000  0.000  0.000  0.000  0.000  0.000  0.000  0.000  0.000  0.000  0.000  0.007
   14  0.000  0.016  0.000  0.000  0.000  0.000  0.000  0.000  0.000  0.000  0.000  0.000  0.000  0.000  0.000  0.000  0.016
   15  0.000  0.016  0.000  0.000  0.000  0.000  0.000  0.000  0.000  0.000  0.000  0.000  0.000  0.000  0.000  0.000  0.016
   16  0.000  0.016  0.000  0.000  0.000  0.000  0.000  0.000  0.000  0.000  0.000  0.000  0.000  0.000  0.000  0.000  0.016
   17  0.000  0.016  0.000  0.000  0.000  0.000  0.000  0.000  0.000  0.000  0.000  0.000  0.000  0.000  0.000  0.000  0.016
   18  0.000  0.005  0.000  0.000  0.001  0.000  0.000  0.000  0.000  0.000  0.000  0.000  0.000  0.000  0.000  0.000  0.007
   19  0.000  0.005  0.000  0.000  0.001  0.000  0.000  0.000  0.000  0.000  0.000  0.000  0.000  0.000  0.000  0.000  0.007
   20  0.000  0.005  0.000  0.000  0.001  0.000  0.000  0.000  0.000  0.000  0.000  0.000  0.000  0.000  0.000  0.000  0.007
tot    0.000  0.108  0.024  0.002  0.177  0.116  0.020  0.003  0.398  0.000  0.001  0.001  0.000  0.000  0.001  0.000  0.852
```

In LAK, on a 7×6×5 mesh, the Fermi level is at 8.4186 eV. The settings and the last cycles are below, and then, as a sample of VASP's projections, those of the highest filled band at the first k-point. The atoms are 12 Ni, 8 Sn, in that order.

```
ENCUT = 500
ISMEAR = 0
SIGMA = 0.1
METAGGA = LAK
LORBIT = 1
RWIGS = 1.24 1.39

       N       E                     dE             d eps       ncg     rms          rms(c)
DAV:  13     0.317623829743E+03   -0.49314E-04   -0.18082E-05 10856   0.647E-02    0.325E-03
DAV:  14     0.317623824465E+03   -0.52779E-05   -0.13391E-05 10656   0.937E-02
   1 F= 0.31762382E+03 E0= 0.31765469E+03  d E =-.617398E-01

band   164 # energy    8.29016282 # occ.  1.93074576
ion      s     py     pz     px    dxy    dyz    dz2    dxz  x2-y2  fy3x2   fxyz   fyz2    fz3   fxz2   fzx2    fx3    tot
    1  0.000  0.006  0.000  0.000  0.041  0.020  0.000  0.000  0.000  0.000  0.000  0.000  0.000  0.000  0.000  0.000  0.067
    2  0.000  0.006  0.000  0.000  0.041  0.020  0.000  0.000  0.000  0.000  0.000  0.000  0.000  0.000  0.000  0.000  0.067
    3  0.000  0.000  0.003  0.000  0.002  0.004  0.003  0.001  0.051  0.000  0.000  0.000  0.000  0.000  0.000  0.000  0.063
    4  0.000  0.000  0.003  0.000  0.002  0.004  0.003  0.001  0.051  0.000  0.000  0.000  0.000  0.000  0.000  0.000  0.063
    5  0.000  0.000  0.003  0.000  0.002  0.004  0.003  0.001  0.051  0.000  0.000  0.000  0.000  0.000  0.000  0.000  0.063
    6  0.000  0.000  0.003  0.000  0.002  0.004  0.003  0.001  0.051  0.000  0.000  0.000  0.000  0.000  0.000  0.000  0.063
    7  0.000  0.000  0.003  0.000  0.002  0.004  0.003  0.001  0.051  0.000  0.000  0.000  0.000  0.000  0.000  0.000  0.063
    8  0.000  0.000  0.003  0.000  0.002  0.004  0.003  0.001  0.051  0.000  0.000  0.000  0.000  0.000  0.000  0.000  0.063
    9  0.000  0.000  0.003  0.000  0.002  0.004  0.003  0.001  0.051  0.000  0.000  0.000  0.000  0.000  0.000  0.000  0.063
   10  0.000  0.006  0.000  0.000  0.041  0.020  0.000  0.000  0.000  0.000  0.000  0.000  0.000  0.000  0.000  0.000  0.067
   11  0.000  0.000  0.003  0.000  0.002  0.004  0.003  0.001  0.051  0.000  0.000  0.000  0.000  0.000  0.000  0.000  0.063
   12  0.000  0.006  0.000  0.000  0.041  0.020  0.000  0.000  0.000  0.000  0.000  0.000  0.000  0.000  0.000  0.000  0.067
   13  0.000  0.005  0.000  0.000  0.002  0.000  0.000  0.000  0.000  0.000  0.000  0.000  0.000  0.000  0.000  0.000  0.007
   14  0.000  0.015  0.000  0.000  0.000  0.000  0.000  0.000  0.000  0.000  0.000  0.000  0.000  0.000  0.000  0.000  0.015
   15  0.000  0.015  0.000  0.000  0.000  0.000  0.000  0.000  0.000  0.000  0.000  0.000  0.000  0.000  0.000  0.000  0.015
   16  0.000  0.015  0.000  0.000  0.000  0.000  0.000  0.000  0.000  0.000  0.000  0.000  0.000  0.000  0.000  0.000  0.015
   17  0.000  0.015  0.000  0.000  0.000  0.000  0.000  0.000  0.000  0.000  0.000  0.000  0.000  0.000  0.000  0.000  0.015
   18  0.000  0.005  0.000  0.000  0.002  0.000  0.000  0.000  0.000  0.000  0.000  0.000  0.000  0.000  0.000  0.000  0.007
   19  0.000  0.005  0.000  0.000  0.002  0.000  0.000  0.000  0.000  0.000  0.000  0.000  0.000  0.000  0.000  0.000  0.007
   20  0.000  0.005  0.000  0.000  0.002  0.000  0.000  0.000  0.000  0.000  0.000  0.000  0.000  0.000  0.000  0.000  0.007
tot    0.000  0.102  0.023  0.002  0.183  0.111  0.020  0.005  0.409  0.000  0.001  0.001  0.000  0.000  0.001  0.000  0.856
```

The filled states of r²SCAN, per eV and atom, summed from VASP's projections with a Gaussian of standard deviation 0.15 eV, and the two spectra in barns per eV and atom, are below. Rows with next to no filled states are left out.

| Binding energy (eV) | Ni s | Ni p | Ni d | Sn s | Sn p | Sn d | Sn f | At 1.5 keV | At 6 keV |
| --- | --- | --- | --- | --- | --- | --- | --- | --- | --- |
| -0.4 | 0.000 | 0.000 | 0.003 | 0.000 | 0.000 | 0.000 | 0.000 | 25.2 | 0.306 |
| -0.2 | 0.001 | 0.003 | 0.049 | 0.001 | 0.005 | 0.001 | 0.000 | 86.9 | 1.03 |
| 0.0 | 0.004 | 0.012 | 0.214 | 0.004 | 0.021 | 0.003 | 0.001 | 195 | 2.23 |
| 0.2 | 0.007 | 0.019 | 0.392 | 0.007 | 0.033 | 0.004 | 0.001 | 316 | 3.37 |
| 0.4 | 0.008 | 0.019 | 0.502 | 0.007 | 0.030 | 0.005 | 0.001 | 430 | 4.1 |
| 0.6 | 0.008 | 0.018 | 0.633 | 0.007 | 0.023 | 0.006 | 0.001 | 594 | 4.87 |
| 0.8 | 0.008 | 0.023 | 0.993 | 0.008 | 0.024 | 0.009 | 0.002 | 904 | 6.43 |
| 1.0 | 0.008 | 0.032 | 1.889 | 0.011 | 0.028 | 0.016 | 0.005 | 1320 | 8.5 |
| 1.2 | 0.008 | 0.030 | 2.610 | 0.009 | 0.027 | 0.020 | 0.007 | 1590 | 9.64 |
| 1.4 | 0.008 | 0.021 | 2.212 | 0.004 | 0.022 | 0.017 | 0.006 | 1540 | 9.12 |
| 1.6 | 0.008 | 0.018 | 1.650 | 0.002 | 0.022 | 0.014 | 0.004 | 1320 | 8.05 |
| 1.8 | 0.007 | 0.022 | 1.480 | 0.002 | 0.031 | 0.013 | 0.004 | 1190 | 7.68 |
| 2.0 | 0.006 | 0.030 | 1.569 | 0.003 | 0.044 | 0.014 | 0.004 | 1170 | 8.03 |
| 2.2 | 0.006 | 0.036 | 1.554 | 0.003 | 0.052 | 0.014 | 0.005 | 1180 | 8.56 |
| 2.4 | 0.006 | 0.043 | 1.460 | 0.003 | 0.061 | 0.014 | 0.006 | 1170 | 9.18 |
| 2.6 | 0.008 | 0.058 | 1.495 | 0.005 | 0.081 | 0.017 | 0.007 | 1140 | 9.78 |
| 2.8 | 0.010 | 0.059 | 1.322 | 0.005 | 0.088 | 0.017 | 0.007 | 1040 | 9.88 |
| 3.0 | 0.011 | 0.048 | 0.894 | 0.004 | 0.095 | 0.014 | 0.004 | 878 | 9.63 |
| 3.2 | 0.017 | 0.044 | 0.767 | 0.005 | 0.114 | 0.012 | 0.003 | 756 | 9.62 |
| 3.4 | 0.023 | 0.041 | 0.702 | 0.006 | 0.120 | 0.012 | 0.002 | 675 | 9.69 |
| 3.6 | 0.026 | 0.038 | 0.560 | 0.007 | 0.118 | 0.010 | 0.002 | 587 | 9.42 |
| 3.8 | 0.028 | 0.037 | 0.432 | 0.008 | 0.115 | 0.008 | 0.001 | 478 | 8.6 |
| 4.0 | 0.026 | 0.028 | 0.248 | 0.009 | 0.083 | 0.006 | 0.001 | 363 | 7.43 |
| 4.2 | 0.028 | 0.022 | 0.164 | 0.011 | 0.068 | 0.005 | 0.001 | 282 | 6.61 |
| 4.4 | 0.034 | 0.021 | 0.144 | 0.014 | 0.068 | 0.005 | 0.000 | 242 | 6.32 |
| 4.6 | 0.033 | 0.019 | 0.117 | 0.014 | 0.064 | 0.004 | 0.000 | 219 | 6.17 |
| 4.8 | 0.030 | 0.018 | 0.092 | 0.015 | 0.060 | 0.003 | 0.000 | 203 | 6.13 |
| 5.0 | 0.035 | 0.019 | 0.087 | 0.019 | 0.068 | 0.003 | 0.000 | 195 | 6.25 |
| 5.2 | 0.037 | 0.019 | 0.073 | 0.018 | 0.066 | 0.003 | 0.000 | 183 | 6.18 |
| 5.4 | 0.034 | 0.016 | 0.050 | 0.014 | 0.054 | 0.002 | 0.000 | 169 | 5.98 |
| 5.6 | 0.040 | 0.015 | 0.049 | 0.018 | 0.055 | 0.002 | 0.000 | 164 | 6.04 |
| 5.8 | 0.048 | 0.015 | 0.049 | 0.021 | 0.056 | 0.002 | 0.000 | 159 | 6.07 |
| 6.0 | 0.046 | 0.014 | 0.035 | 0.016 | 0.049 | 0.002 | 0.000 | 140 | 5.48 |
| 6.2 | 0.037 | 0.010 | 0.020 | 0.010 | 0.038 | 0.001 | 0.000 | 106 | 4.26 |
| 6.4 | 0.024 | 0.006 | 0.011 | 0.005 | 0.024 | 0.001 | 0.000 | 68.4 | 2.79 |
| 6.6 | 0.009 | 0.002 | 0.004 | 0.002 | 0.009 | 0.000 | 0.000 | 39.1 | 1.67 |
| 6.8 | 0.002 | 0.002 | 0.004 | 0.010 | 0.002 | 0.000 | 0.000 | 29 | 1.38 |
| 7.0 | 0.001 | 0.003 | 0.008 | 0.027 | 0.001 | 0.000 | 0.000 | 35.2 | 1.8 |
| 7.2 | 0.001 | 0.004 | 0.009 | 0.029 | 0.002 | 0.000 | 0.000 | 49.9 | 2.61 |
| 7.4 | 0.004 | 0.007 | 0.014 | 0.053 | 0.004 | 0.001 | 0.000 | 70.6 | 3.73 |
| 7.6 | 0.006 | 0.008 | 0.016 | 0.064 | 0.005 | 0.001 | 0.000 | 95.4 | 5.1 |
| 7.8 | 0.007 | 0.011 | 0.018 | 0.085 | 0.005 | 0.001 | 0.000 | 127 | 6.91 |
| 8.0 | 0.010 | 0.018 | 0.026 | 0.134 | 0.007 | 0.002 | 0.000 | 162 | 8.85 |
| 8.2 | 0.014 | 0.020 | 0.024 | 0.147 | 0.008 | 0.002 | 0.000 | 177 | 9.75 |
| 8.4 | 0.016 | 0.017 | 0.018 | 0.123 | 0.008 | 0.002 | 0.000 | 166 | 9.2 |
| 8.6 | 0.016 | 0.014 | 0.012 | 0.097 | 0.008 | 0.001 | 0.000 | 145 | 8.07 |
| 8.8 | 0.016 | 0.013 | 0.008 | 0.087 | 0.008 | 0.001 | 0.000 | 127 | 7.15 |
| 9.0 | 0.016 | 0.012 | 0.006 | 0.081 | 0.007 | 0.001 | 0.000 | 115 | 6.5 |
| 9.2 | 0.015 | 0.010 | 0.004 | 0.070 | 0.006 | 0.001 | 0.000 | 107 | 6.11 |
| 9.4 | 0.018 | 0.010 | 0.004 | 0.075 | 0.007 | 0.001 | 0.000 | 103 | 5.9 |
| 9.6 | 0.018 | 0.009 | 0.003 | 0.066 | 0.006 | 0.001 | 0.000 | 97.3 | 5.62 |
| 9.8 | 0.019 | 0.007 | 0.002 | 0.062 | 0.006 | 0.001 | 0.000 | 90.8 | 5.28 |
| 10.0 | 0.019 | 0.006 | 0.002 | 0.058 | 0.005 | 0.000 | 0.000 | 83.7 | 4.9 |
| 10.2 | 0.018 | 0.005 | 0.001 | 0.050 | 0.004 | 0.000 | 0.000 | 75.5 | 4.46 |
| 10.4 | 0.016 | 0.004 | 0.001 | 0.045 | 0.004 | 0.000 | 0.000 | 68.8 | 4.09 |
| 10.6 | 0.017 | 0.004 | 0.001 | 0.045 | 0.003 | 0.000 | 0.000 | 64.3 | 3.85 |
| 10.8 | 0.016 | 0.003 | 0.000 | 0.042 | 0.003 | 0.000 | 0.000 | 59.6 | 3.59 |
| 11.0 | 0.015 | 0.002 | 0.000 | 0.036 | 0.002 | 0.000 | 0.000 | 53.9 | 3.27 |
| 11.2 | 0.015 | 0.002 | 0.000 | 0.034 | 0.002 | 0.000 | 0.000 | 48.1 | 2.94 |
| 11.4 | 0.013 | 0.001 | 0.000 | 0.029 | 0.001 | 0.000 | 0.000 | 42.2 | 2.6 |
| 11.6 | 0.012 | 0.001 | 0.000 | 0.026 | 0.001 | 0.000 | 0.000 | 35.8 | 2.21 |
| 11.8 | 0.010 | 0.001 | 0.000 | 0.020 | 0.000 | 0.000 | 0.000 | 28 | 1.74 |
| 12.0 | 0.006 | 0.000 | 0.000 | 0.013 | 0.000 | 0.000 | 0.000 | 18.7 | 1.16 |
| 12.2 | 0.003 | 0.000 | 0.000 | 0.005 | 0.000 | 0.000 | 0.000 | 9.67 | 0.605 |
| 12.4 | 0.000 | 0.000 | 0.000 | 0.001 | 0.000 | 0.000 | 0.000 | 3.49 | 0.219 |
| 21.4 | 0.000 | 0.000 | 0.000 | 0.000 | 0.000 | 0.001 | 0.000 | 814 | 10.7 |
| 21.6 | 0.000 | 0.000 | 0.000 | 0.000 | 0.000 | 0.131 | 0.000 | 4320 | 56.9 |
| 21.8 | 0.001 | 0.001 | 0.001 | 0.000 | 0.000 | 2.397 | 0.000 | 12700 | 167 |
| 22.0 | 0.003 | 0.003 | 0.003 | 0.000 | 0.000 | 8.663 | 0.000 | 20900 | 275 |
| 22.2 | 0.003 | 0.003 | 0.002 | 0.000 | 0.000 | 6.920 | 0.000 | 19300 | 254 |
| 22.4 | 0.001 | 0.001 | 0.000 | 0.000 | 0.000 | 1.397 | 0.000 | 10100 | 133 |
| 22.6 | 0.000 | 0.000 | 0.000 | 0.000 | 0.000 | 0.073 | 0.000 | 3010 | 39.6 |
| 22.8 | 0.000 | 0.000 | 0.000 | 0.000 | 0.000 | 0.001 | 0.000 | 513 | 6.76 |

The peaks at 1.5 keV are below. A peak's place in LAK is the energy that has the same share of the electrons above it.

| Phase | Binding energy (eV) | In LAK (eV) | Height (b/eV per atom) | Made of |
| --- | --- | --- | --- | --- |
| Ni3Sn2 | 1.3 ± <0.1 | 1.3 | 1600 | Ni d 92% |
| Ni3Sn2 | 8.2 ± 0.1 | 8.3 | 177 | Sn s 69% |
| Ni3Sn2 | 22.1 ± 0.2 | 22.3 | 21500 | Sn d 100% |

## Ca2NiSn2, a competing phase

In r²SCAN, on a 9×7×4 mesh, the Fermi level is at 5.6545 eV. The settings and the last cycles are below, and then, as a sample of VASP's projections, those of the highest filled band at the first k-point. The atoms are 4 Ca, 2 Ni, 4 Sn, in that order.

```
ENCUT = 500
ISMEAR = 0
SIGMA = 0.1
METAGGA = R2SCAN
LORBIT = 1
RWIGS = 1.45 1.24 1.39

       N       E                     dE             d eps       ncg     rms          rms(c)
DAV:  11    -0.178620698255E+03   -0.74710E-05   -0.17285E-04 22572   0.200E-01    0.140E-02
DAV:  12    -0.178620699391E+03   -0.11361E-05   -0.58527E-05 18692   0.142E-01
   1 F= -.17862070E+03 E0= -.17860893E+03  d E =-.235388E-01

band    66 # energy    5.51806873 # occ.  1.94639290
ion      s     py     pz     px    dxy    dyz    dz2    dxz  x2-y2  fy3x2   fxyz   fyz2    fz3   fxz2   fzx2    fx3    tot
    1  0.001  0.000  0.000  0.003  0.000  0.000  0.014  0.002  0.006  0.000  0.000  0.000  0.000  0.000  0.000  0.000  0.026
    2  0.002  0.000  0.000  0.000  0.000  0.000  0.005  0.000  0.021  0.000  0.000  0.000  0.000  0.000  0.000  0.000  0.029
    3  0.002  0.000  0.000  0.000  0.000  0.000  0.005  0.000  0.021  0.000  0.000  0.000  0.000  0.000  0.000  0.000  0.029
    4  0.001  0.000  0.000  0.003  0.000  0.000  0.014  0.002  0.006  0.000  0.000  0.000  0.000  0.000  0.000  0.000  0.026
    5  0.001  0.000  0.005  0.002  0.000  0.000  0.088  0.054  0.054  0.000  0.000  0.000  0.000  0.000  0.000  0.000  0.205
    6  0.001  0.000  0.005  0.002  0.000  0.000  0.088  0.054  0.054  0.000  0.000  0.000  0.000  0.000  0.000  0.000  0.205
    7  0.007  0.000  0.001  0.018  0.000  0.000  0.004  0.000  0.000  0.000  0.000  0.000  0.000  0.000  0.000  0.000  0.030
    8  0.002  0.000  0.023  0.003  0.000  0.000  0.001  0.001  0.000  0.000  0.000  0.000  0.000  0.000  0.000  0.001  0.030
    9  0.002  0.000  0.023  0.003  0.000  0.000  0.001  0.001  0.000  0.000  0.000  0.000  0.000  0.000  0.000  0.001  0.030
   10  0.007  0.000  0.001  0.018  0.000  0.000  0.004  0.000  0.000  0.000  0.000  0.000  0.000  0.000  0.000  0.000  0.030
tot    0.028  0.000  0.057  0.053  0.000  0.000  0.224  0.114  0.162  0.000  0.000  0.000  0.000  0.000  0.001  0.002  0.641
```

In LAK, on a 9×7×4 mesh, the Fermi level is at 5.8567 eV. The settings and the last cycles are below, and then, as a sample of VASP's projections, those of the highest filled band at the first k-point. The atoms are 4 Ca, 2 Ni, 4 Sn, in that order.

```
ENCUT = 500
ISMEAR = 0
SIGMA = 0.1
METAGGA = LAK
LORBIT = 1
RWIGS = 1.45 1.24 1.39

       N       E                     dE             d eps       ncg     rms          rms(c)
DAV:  14     0.111511313221E+03   -0.19043E-04   -0.14764E-04 20052   0.152E-01    0.259E-02
DAV:  15     0.111511307491E+03   -0.57302E-05   -0.46726E-05 17180   0.995E-02
   1 F= 0.11151131E+03 E0= 0.11152277E+03  d E =-.229244E-01

band    66 # energy    5.73375898 # occ.  1.91778645
ion      s     py     pz     px    dxy    dyz    dz2    dxz  x2-y2  fy3x2   fxyz   fyz2    fz3   fxz2   fzx2    fx3    tot
    1  0.001  0.000  0.000  0.002  0.000  0.000  0.014  0.002  0.006  0.000  0.000  0.000  0.000  0.000  0.000  0.000  0.026
    2  0.002  0.000  0.000  0.000  0.000  0.000  0.006  0.000  0.021  0.000  0.000  0.000  0.000  0.000  0.000  0.000  0.029
    3  0.002  0.000  0.000  0.000  0.000  0.000  0.006  0.000  0.021  0.000  0.000  0.000  0.000  0.000  0.000  0.000  0.029
    4  0.001  0.000  0.000  0.002  0.000  0.000  0.014  0.002  0.006  0.000  0.000  0.000  0.000  0.000  0.000  0.000  0.026
    5  0.001  0.000  0.004  0.002  0.000  0.000  0.091  0.054  0.054  0.000  0.000  0.000  0.000  0.000  0.000  0.000  0.207
    6  0.001  0.000  0.004  0.002  0.000  0.000  0.091  0.054  0.054  0.000  0.000  0.000  0.000  0.000  0.000  0.000  0.207
    7  0.006  0.000  0.001  0.017  0.000  0.000  0.004  0.000  0.000  0.000  0.000  0.000  0.000  0.000  0.000  0.000  0.029
    8  0.002  0.000  0.022  0.003  0.000  0.000  0.001  0.001  0.000  0.000  0.000  0.000  0.000  0.000  0.000  0.001  0.029
    9  0.002  0.000  0.022  0.003  0.000  0.000  0.001  0.001  0.000  0.000  0.000  0.000  0.000  0.000  0.000  0.001  0.029
   10  0.006  0.000  0.001  0.017  0.000  0.000  0.004  0.000  0.000  0.000  0.000  0.000  0.000  0.000  0.000  0.000  0.029
tot    0.026  0.000  0.054  0.050  0.000  0.000  0.230  0.114  0.162  0.000  0.000  0.000  0.000  0.000  0.001  0.002  0.640
```

The filled states of r²SCAN, per eV and atom, summed from VASP's projections with a Gaussian of standard deviation 0.15 eV, and the two spectra in barns per eV and atom, are below. Rows with next to no filled states are left out.

| Binding energy (eV) | Ca s | Ca p | Ca d | Ni s | Ni p | Ni d | Sn s | Sn p | Sn d | At 1.5 keV | At 6 keV |
| --- | --- | --- | --- | --- | --- | --- | --- | --- | --- | --- | --- |
| -0.4 | 0.000 | 0.000 | 0.000 | 0.000 | 0.000 | 0.001 | 0.000 | 0.001 | 0.000 | 13.4 | 0.301 |
| -0.2 | 0.000 | 0.001 | 0.006 | 0.000 | 0.002 | 0.014 | 0.001 | 0.008 | 0.001 | 48.3 | 1.08 |
| 0.0 | 0.001 | 0.004 | 0.026 | 0.001 | 0.008 | 0.066 | 0.002 | 0.038 | 0.003 | 115 | 2.53 |
| 0.2 | 0.002 | 0.008 | 0.048 | 0.002 | 0.016 | 0.137 | 0.004 | 0.074 | 0.005 | 195 | 4.18 |
| 0.4 | 0.003 | 0.011 | 0.051 | 0.002 | 0.019 | 0.189 | 0.005 | 0.091 | 0.006 | 267 | 5.4 |
| 0.6 | 0.003 | 0.013 | 0.046 | 0.003 | 0.019 | 0.247 | 0.006 | 0.094 | 0.005 | 340 | 6.21 |
| 0.8 | 0.004 | 0.015 | 0.043 | 0.004 | 0.018 | 0.386 | 0.007 | 0.100 | 0.006 | 445 | 6.91 |
| 1.0 | 0.005 | 0.015 | 0.040 | 0.006 | 0.017 | 0.595 | 0.008 | 0.095 | 0.007 | 593 | 7.53 |
| 1.2 | 0.006 | 0.013 | 0.033 | 0.008 | 0.013 | 0.926 | 0.007 | 0.076 | 0.009 | 771 | 8.13 |
| 1.4 | 0.005 | 0.013 | 0.032 | 0.009 | 0.010 | 1.264 | 0.006 | 0.079 | 0.011 | 909 | 8.86 |
| 1.6 | 0.005 | 0.013 | 0.033 | 0.009 | 0.009 | 1.239 | 0.005 | 0.103 | 0.011 | 921 | 9.47 |
| 1.8 | 0.005 | 0.014 | 0.030 | 0.008 | 0.010 | 0.907 | 0.005 | 0.127 | 0.008 | 818 | 9.78 |
| 2.0 | 0.005 | 0.017 | 0.026 | 0.008 | 0.011 | 0.682 | 0.005 | 0.151 | 0.006 | 687 | 9.88 |
| 2.2 | 0.008 | 0.017 | 0.023 | 0.007 | 0.012 | 0.547 | 0.007 | 0.159 | 0.005 | 566 | 9.62 |
| 2.4 | 0.011 | 0.013 | 0.019 | 0.006 | 0.013 | 0.349 | 0.009 | 0.141 | 0.004 | 441 | 8.73 |
| 2.6 | 0.012 | 0.010 | 0.014 | 0.006 | 0.012 | 0.204 | 0.009 | 0.117 | 0.003 | 322 | 7.42 |
| 2.8 | 0.012 | 0.007 | 0.010 | 0.007 | 0.009 | 0.111 | 0.009 | 0.087 | 0.002 | 234 | 6.24 |
| 3.0 | 0.014 | 0.006 | 0.008 | 0.008 | 0.007 | 0.072 | 0.010 | 0.074 | 0.001 | 186 | 5.66 |
| 3.2 | 0.017 | 0.006 | 0.008 | 0.010 | 0.008 | 0.058 | 0.011 | 0.083 | 0.001 | 168 | 5.63 |
| 3.4 | 0.015 | 0.006 | 0.008 | 0.013 | 0.008 | 0.044 | 0.010 | 0.083 | 0.001 | 158 | 5.65 |
| 3.6 | 0.008 | 0.005 | 0.008 | 0.020 | 0.005 | 0.032 | 0.010 | 0.070 | 0.001 | 148 | 5.63 |
| 3.8 | 0.007 | 0.005 | 0.009 | 0.033 | 0.003 | 0.026 | 0.012 | 0.073 | 0.001 | 141 | 5.62 |
| 4.0 | 0.008 | 0.005 | 0.008 | 0.035 | 0.003 | 0.020 | 0.010 | 0.069 | 0.001 | 123 | 5.06 |
| 4.2 | 0.005 | 0.003 | 0.004 | 0.024 | 0.002 | 0.010 | 0.005 | 0.043 | 0.001 | 89 | 3.7 |
| 4.4 | 0.003 | 0.001 | 0.002 | 0.013 | 0.001 | 0.005 | 0.002 | 0.022 | 0.000 | 50.7 | 2.13 |
| 4.6 | 0.001 | 0.000 | 0.000 | 0.004 | 0.000 | 0.001 | 0.001 | 0.006 | 0.000 | 21.9 | 0.927 |
| 4.8 | 0.000 | 0.000 | 0.000 | 0.000 | 0.000 | 0.000 | 0.000 | 0.001 | 0.000 | 6.66 | 0.283 |
| 6.0 | 0.000 | 0.000 | 0.000 | 0.000 | 0.000 | 0.000 | 0.003 | 0.000 | 0.000 | 27.1 | 1.7 |
| 6.2 | 0.000 | 0.001 | 0.002 | 0.001 | 0.001 | 0.002 | 0.051 | 0.002 | 0.000 | 81.3 | 5.09 |
| 6.4 | 0.002 | 0.004 | 0.007 | 0.005 | 0.005 | 0.008 | 0.173 | 0.006 | 0.001 | 148 | 9.23 |
| 6.6 | 0.003 | 0.005 | 0.007 | 0.006 | 0.006 | 0.009 | 0.193 | 0.008 | 0.001 | 175 | 10.9 |
| 6.8 | 0.002 | 0.004 | 0.004 | 0.006 | 0.005 | 0.007 | 0.132 | 0.006 | 0.001 | 157 | 9.68 |
| 7.0 | 0.002 | 0.002 | 0.002 | 0.006 | 0.004 | 0.006 | 0.103 | 0.005 | 0.001 | 127 | 7.77 |
| 7.2 | 0.001 | 0.002 | 0.002 | 0.006 | 0.004 | 0.005 | 0.090 | 0.004 | 0.000 | 103 | 6.27 |
| 7.4 | 0.001 | 0.002 | 0.001 | 0.005 | 0.003 | 0.004 | 0.067 | 0.003 | 0.000 | 83.4 | 5.1 |
| 7.6 | 0.001 | 0.001 | 0.001 | 0.003 | 0.002 | 0.003 | 0.051 | 0.002 | 0.000 | 77 | 4.76 |
| 7.8 | 0.001 | 0.002 | 0.001 | 0.002 | 0.002 | 0.003 | 0.068 | 0.002 | 0.000 | 98.7 | 6.2 |
| 8.0 | 0.001 | 0.004 | 0.003 | 0.003 | 0.004 | 0.004 | 0.144 | 0.004 | 0.001 | 143 | 9.07 |
| 8.2 | 0.003 | 0.006 | 0.004 | 0.005 | 0.004 | 0.004 | 0.194 | 0.005 | 0.001 | 176 | 11.2 |
| 8.4 | 0.004 | 0.006 | 0.002 | 0.007 | 0.004 | 0.003 | 0.174 | 0.005 | 0.001 | 170 | 10.8 |
| 8.6 | 0.004 | 0.004 | 0.001 | 0.008 | 0.002 | 0.001 | 0.117 | 0.003 | 0.000 | 136 | 8.6 |
| 8.8 | 0.003 | 0.002 | 0.001 | 0.009 | 0.002 | 0.001 | 0.077 | 0.002 | 0.000 | 99.7 | 6.31 |
| 9.0 | 0.002 | 0.002 | 0.000 | 0.009 | 0.001 | 0.001 | 0.061 | 0.002 | 0.000 | 76 | 4.8 |
| 9.2 | 0.002 | 0.001 | 0.000 | 0.008 | 0.001 | 0.000 | 0.050 | 0.001 | 0.000 | 61.6 | 3.9 |
| 9.4 | 0.002 | 0.001 | 0.000 | 0.007 | 0.001 | 0.000 | 0.046 | 0.001 | 0.000 | 49 | 3.11 |
| 9.6 | 0.002 | 0.000 | 0.000 | 0.005 | 0.000 | 0.000 | 0.029 | 0.000 | 0.000 | 32.7 | 2.08 |
| 9.8 | 0.000 | 0.000 | 0.000 | 0.001 | 0.000 | 0.000 | 0.008 | 0.000 | 0.000 | 15.8 | 1 |
| 10.0 | 0.000 | 0.000 | 0.000 | 0.000 | 0.000 | 0.000 | 0.001 | 0.000 | 0.000 | 4.94 | 0.315 |
| 20.8 | 0.000 | 0.000 | 0.000 | 0.000 | 0.000 | 0.000 | 0.000 | 0.000 | 0.043 | 2000 | 26.4 |
| 21.0 | 0.000 | 0.004 | 0.000 | 0.000 | 0.000 | 0.000 | 0.000 | 0.000 | 0.970 | 6800 | 89.6 |
| 21.2 | 0.000 | 0.018 | 0.000 | 0.000 | 0.000 | 0.000 | 0.000 | 0.000 | 4.381 | 14100 | 185 |
| 21.4 | 0.000 | 0.028 | 0.000 | 0.001 | 0.001 | 0.001 | 0.000 | 0.000 | 6.448 | 18800 | 247 |
| 21.6 | 0.000 | 0.023 | 0.000 | 0.001 | 0.001 | 0.001 | 0.000 | 0.000 | 5.761 | 16500 | 217 |
| 21.8 | 0.000 | 0.007 | 0.000 | 0.000 | 0.000 | 0.000 | 0.000 | 0.000 | 1.797 | 9250 | 122 |
| 22.0 | 0.000 | 0.001 | 0.000 | 0.000 | 0.000 | 0.000 | 0.000 | 0.000 | 0.127 | 3170 | 41.7 |
| 22.2 | 0.000 | 0.001 | 0.000 | 0.000 | 0.000 | 0.000 | 0.000 | 0.000 | 0.002 | 764 | 9.96 |
| 22.4 | 0.000 | 0.083 | 0.000 | 0.000 | 0.000 | 0.000 | 0.000 | 0.000 | 0.001 | 794 | 9.95 |
| 22.6 | 0.000 | 1.275 | 0.000 | 0.000 | 0.000 | 0.000 | 0.000 | 0.000 | 0.009 | 2140 | 26.7 |
| 22.8 | 0.000 | 4.441 | 0.000 | 0.000 | 0.000 | 0.000 | 0.001 | 0.000 | 0.031 | 3640 | 45.3 |
| 23.0 | 0.000 | 4.324 | 0.000 | 0.000 | 0.000 | 0.000 | 0.001 | 0.000 | 0.026 | 3590 | 44.7 |
| 23.2 | 0.000 | 1.165 | 0.000 | 0.000 | 0.000 | 0.000 | 0.000 | 0.000 | 0.006 | 2060 | 25.6 |
| 23.4 | 0.000 | 0.070 | 0.000 | 0.000 | 0.000 | 0.000 | 0.000 | 0.000 | 0.000 | 678 | 8.45 |
| 23.6 | 0.000 | 0.001 | 0.000 | 0.000 | 0.000 | 0.000 | 0.000 | 0.000 | 0.000 | 127 | 1.59 |

The peaks at 1.5 keV are below. A peak's place in LAK is the energy that has the same share of the electrons above it.

| Phase | Binding energy (eV) | In LAK (eV) | Height (b/eV per atom) | Made of |
| --- | --- | --- | --- | --- |
| Ca2NiSn2 | 1.5 ± <0.1 | 1.5 | 934 | Ni d 82%, Sn p 10% |
| Ca2NiSn2 | 6.6 ± 0.1 | 6.7 | 175 | Sn s 84% |
| Ca2NiSn2 | 8.3 ± 0.1 | 8.4 | 178 | Sn s 87% |
| Ca2NiSn2 | 21.4 ± 0.2 | 21.6 | 18800 | Sn d 100% |
| Ca2NiSn2 | 22.9 ± 0.2 | 23.1 | 3870 | Ca p 98% |

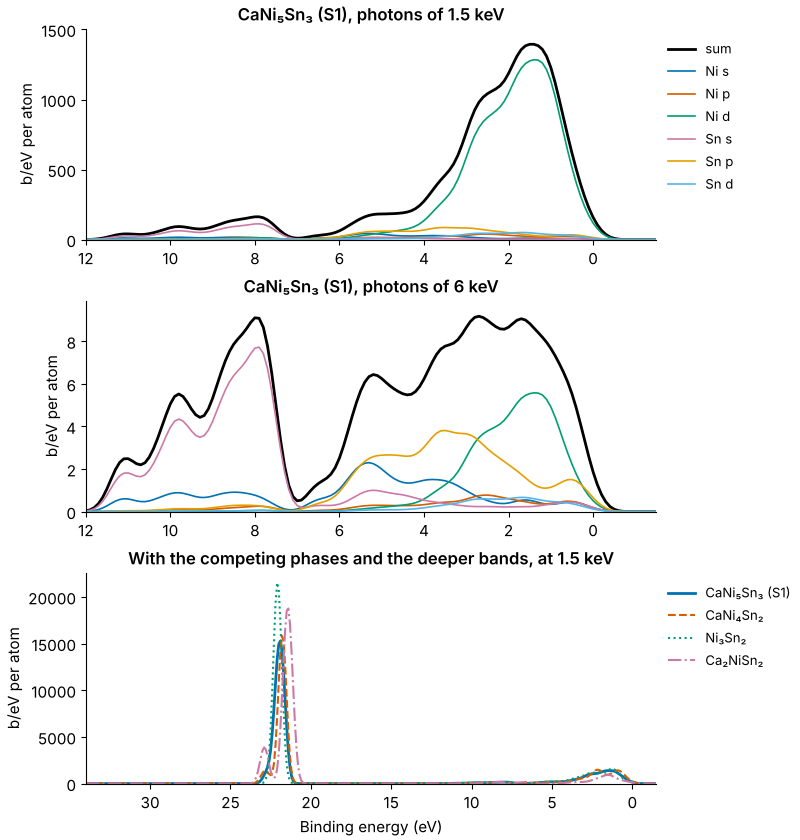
The valence photoemission of CaNi5Sn3 (S1) in r²SCAN without spin–orbit coupling, by orbital at two photon energies, and beside its competing phases. Each crystal's energies are counted from its own valence top, or Fermi level if it has no gap, and lines are drawn 0.6 eV wide. The first two panels are scaled to the upper band, so a deeper peak may run off them.

## Wall times

Each is the whole time from the start to the converged result. Like runs can differ several times over from one machine to another.

```
VASP, r²SCAN, valence states, CaNi5Sn3 (S1), 18 atoms, 500 eV, 9×5×5 k-points: 12.9 min on 16 virtual CPU cores (AMD EPYC)
VASP, LAK, valence states, CaNi5Sn3 (S1), 18 atoms, 500 eV, 9×5×5 k-points: 15.5 min on 16 virtual CPU cores (AMD EPYC)
VASP, r²SCAN, valence states, CaNi4Sn2, 14 atoms, 500 eV, 7×7×7 k-points: 4.3 min on 16 virtual CPU cores (AMD EPYC)
VASP, LAK, valence states, CaNi4Sn2, 14 atoms, 500 eV, 7×7×7 k-points: 5.8 min on 16 virtual CPU cores (Intel(R) Xeon(R) Processor)
VASP, r²SCAN, valence states, Ni3Sn2, 20 atoms, 500 eV, 7×6×5 k-points: 18.1 min on 16 virtual CPU cores (AMD EPYC)
VASP, LAK, valence states, Ni3Sn2, 20 atoms, 500 eV, 7×6×5 k-points: 9.3 min on 16 virtual CPU cores (AMD EPYC)
VASP, r²SCAN, valence states, Ca2NiSn2, 10 atoms, 500 eV, 9×7×4 k-points: 6.4 min on 16 virtual CPU cores (AMD EPYC)
VASP, LAK, valence states, Ca2NiSn2, 10 atoms, 500 eV, 9×7×4 k-points: 11.5 min on 16 virtual CPU cores (AMD EPYC)
```
